# Powder patterns and thermal motion: La2CeZn3Pb3Br21, polymorph F1

DFT here is VASP in r²SCAN+rVV10.

The nominal charges in La2CeZn3Pb3Br21 are La +3, Ce +3, Zn +2, Pb +2 and Br -1.

The phonons here are calculated in the learned interatomic potential that was used for the structure search.

A powder pattern is how a laboratory would recognise the phase. The lines' places follow from the cell by Bragg's law, λ = 2d sin θ, and their strengths from the structure factor F = Σ f·exp(−2π² g·U·g)·exp(2πi g·r), summed over the atoms. Here g is the reciprocal vector of length 1/d, r an atom's place, U its tensor of mean square displacements, and f its scattering strength. For X-rays f starts at the atomic number and falls with sin θ/λ, and for neutrons it's a fixed length, which doesn't grow with the atomic number. Both come from standard tables for neutral, natural atoms. The wavelength is set to λ = 1.5406 Å (copper Kα₁) throughout.

Polymorph F1's values are those of ordering F1-1 (P1, 60 atoms) alone. It stands for 99% of the weight at 300 K, which is its own and that of any other orderings that weren't calculated and are assigned to it. It is periodic, so disorder among the sites isn't included.

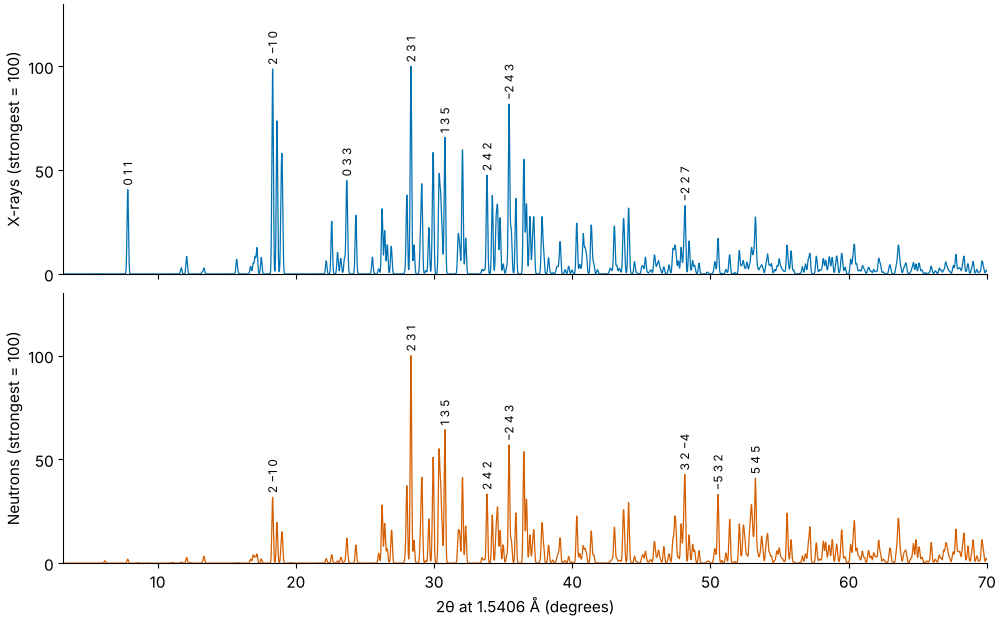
The calculated powder pattern of F1, for X-rays (top) and neutrons (bottom). Lines are given a full width of 0.12°, and some strong peaks are labelled, in the conventional cell of F1, by the reflection that adds the most at their top.

## Polymorph F1

DFT's static cell, in P1, has a = 10.506, b = 12.203 and c = 15.747 Å, with α = 67.8°, β = 77.7° and γ = 89.7°. The thermal strain comes from the learned potential's phonons in twelve strained cells. To first order it is the elastic compliance times Σ E·γ/V, where E is a mode's energy with its zero-point part, γ its Grüneisen tensor and V the volume. At 300 K that gives 0.53%, 0.85% and 0.75% along a, b and c. The cell then has a = 10.562, b = 12.307 and c = 15.865 Å, with α = 67.6°, β = 77.5° and γ = 89.7°, which is 1.9% larger in volume. The fractional coordinates are left as DFT's.

### Thermal motion

An atom of mass m has U = Σ E·e·e*/(m·ω²), averaged over the mesh's wave vectors and summed over the branches, where E is a mode's energy with its zero-point part and e the atom's part of its eigenvector. These come from the learned potential's harmonic phonons, on a mesh of 8×6×6. A finite mesh misses a little of the longest waves' motion. At 300 K the distinct sites have the following, in Å², with B = 8π²U for the mean.

| Element and Wyckoff letter | x | y | z | Least U | Middle | Greatest | Mean U | B |
| --- | --- | --- | --- | --- | --- | --- | --- | --- |
| Zn a | 0.8040 | 0.8016 | 0.7035 | 0.0159 | 0.0223 | 0.0273 | 0.0218 | 1.72 |
| Zn a | 0.3067 | 0.6725 | 0.7913 | 0.0144 | 0.0205 | 0.0401 | 0.0250 | 1.97 |
| Zn a | 0.1372 | 0.4685 | 0.0369 | 0.0158 | 0.0223 | 0.0273 | 0.0218 | 1.72 |
| Zn a | 0.6398 | 0.3386 | 0.1252 | 0.0145 | 0.0204 | 0.0403 | 0.0251 | 1.98 |
| Zn a | 0.4706 | 0.1346 | 0.3693 | 0.0158 | 0.0224 | 0.0272 | 0.0218 | 1.72 |
| Zn a | 0.9740 | 0.0057 | 0.4586 | 0.0143 | 0.0204 | 0.0399 | 0.0249 | 1.96 |
| Br a | 0.7690 | 0.0823 | 0.7948 | 0.0158 | 0.0223 | 0.0339 | 0.0240 | 1.89 |
| Br a | 0.8569 | 0.7168 | 0.9751 | 0.0163 | 0.0175 | 0.0401 | 0.0246 | 1.94 |
| Br a | 0.6114 | 0.7772 | 0.8200 | 0.0141 | 0.0208 | 0.0335 | 0.0228 | 1.80 |
| Br a | 0.5075 | 0.8421 | 0.0406 | 0.0141 | 0.0180 | 0.0340 | 0.0221 | 1.74 |
| Br a | 0.0068 | 0.8815 | 0.7099 | 0.0155 | 0.0219 | 0.0331 | 0.0235 | 1.86 |
| Br a | 0.8651 | 0.6039 | 0.7081 | 0.0142 | 0.0162 | 0.0337 | 0.0214 | 1.69 |
| Br a | 0.9457 | 0.2454 | 0.8997 | 0.0155 | 0.0318 | 0.0375 | 0.0283 | 2.24 |
| Br a | 0.0959 | 0.5440 | 0.8743 | 0.0171 | 0.0195 | 0.0219 | 0.0195 | 1.54 |
| Br a | 0.4926 | 0.2685 | 0.7411 | 0.0135 | 0.0167 | 0.0208 | 0.0170 | 1.34 |
| Br a | 0.5643 | 0.7208 | 0.2752 | 0.0133 | 0.0158 | 0.0209 | 0.0167 | 1.32 |
| Br a | 0.6951 | 0.4589 | 0.9615 | 0.0182 | 0.0211 | 0.0462 | 0.0285 | 2.25 |
| Br a | 0.5986 | 0.4898 | 0.1927 | 0.0129 | 0.0177 | 0.0316 | 0.0207 | 1.64 |
| Br a | 0.3619 | 0.7922 | 0.6276 | 0.0184 | 0.0212 | 0.0457 | 0.0284 | 2.24 |
| Br a | 0.2008 | 0.4920 | 0.6452 | 0.0145 | 0.0214 | 0.0316 | 0.0225 | 1.78 |
| Br a | 0.0996 | 0.7477 | 0.1298 | 0.0160 | 0.0221 | 0.0343 | 0.0241 | 1.90 |
| Br a | 0.1921 | 0.3838 | 0.3067 | 0.0159 | 0.0177 | 0.0410 | 0.0249 | 1.96 |
| Br a | 0.9439 | 0.4446 | 0.1530 | 0.0142 | 0.0208 | 0.0333 | 0.0228 | 1.80 |
| Br a | 0.8403 | 0.5104 | 0.3723 | 0.0141 | 0.0182 | 0.0335 | 0.0219 | 1.73 |
| Br a | 0.3403 | 0.5491 | 0.0422 | 0.0154 | 0.0219 | 0.0333 | 0.0235 | 1.86 |
| Br a | 0.1983 | 0.2710 | 0.0414 | 0.0143 | 0.0162 | 0.0339 | 0.0215 | 1.69 |
| Br a | 0.2808 | 0.9146 | 0.2307 | 0.0156 | 0.0311 | 0.0372 | 0.0280 | 2.21 |
| Br a | 0.4295 | 0.2101 | 0.2071 | 0.0175 | 0.0201 | 0.0220 | 0.0199 | 1.57 |
| Br a | 0.8237 | 0.9338 | 0.0758 | 0.0136 | 0.0166 | 0.0207 | 0.0170 | 1.34 |
| Br a | 0.8960 | 0.3869 | 0.6093 | 0.0132 | 0.0160 | 0.0208 | 0.0167 | 1.32 |
| Br a | 0.0287 | 0.1261 | 0.2949 | 0.0182 | 0.0213 | 0.0462 | 0.0286 | 2.26 |
| Br a | 0.9316 | 0.1560 | 0.5265 | 0.0126 | 0.0176 | 0.0325 | 0.0209 | 1.65 |
| Br a | 0.4366 | 0.5024 | 0.8202 | 0.0154 | 0.0200 | 0.0292 | 0.0215 | 1.70 |
| Br a | 0.5346 | 0.1574 | 0.9800 | 0.0145 | 0.0214 | 0.0316 | 0.0225 | 1.78 |
| Br a | 0.4362 | 0.4161 | 0.4610 | 0.0156 | 0.0223 | 0.0341 | 0.0240 | 1.90 |
| Br a | 0.5247 | 0.0504 | 0.6402 | 0.0159 | 0.0178 | 0.0401 | 0.0246 | 1.94 |
| Br a | 0.2786 | 0.1109 | 0.4863 | 0.0141 | 0.0208 | 0.0333 | 0.0227 | 1.79 |
| Br a | 0.1741 | 0.1751 | 0.7076 | 0.0141 | 0.0177 | 0.0343 | 0.0220 | 1.74 |
| Br a | 0.6738 | 0.2148 | 0.3754 | 0.0154 | 0.0219 | 0.0329 | 0.0234 | 1.85 |
| Br a | 0.5318 | 0.9373 | 0.3730 | 0.0141 | 0.0162 | 0.0335 | 0.0213 | 1.68 |
| Br a | 0.6130 | 0.5794 | 0.5658 | 0.0156 | 0.0317 | 0.0367 | 0.0280 | 2.21 |
| Br a | 0.7630 | 0.8774 | 0.5411 | 0.0171 | 0.0196 | 0.0218 | 0.0195 | 1.54 |
| Br a | 0.1594 | 0.6026 | 0.4069 | 0.0135 | 0.0166 | 0.0209 | 0.0170 | 1.34 |
| Br a | 0.2293 | 0.0530 | 0.9439 | 0.0133 | 0.0159 | 0.0210 | 0.0167 | 1.32 |
| Br a | 0.1042 | 0.8359 | 0.4869 | 0.0155 | 0.0199 | 0.0295 | 0.0216 | 1.71 |
| Br a | 0.2642 | 0.8227 | 0.8595 | 0.0127 | 0.0177 | 0.0325 | 0.0210 | 1.66 |
| Br a | 0.7688 | 0.1677 | 0.1537 | 0.0155 | 0.0200 | 0.0285 | 0.0213 | 1.68 |
| Br a | 0.8672 | 0.8267 | 0.3134 | 0.0145 | 0.0233 | 0.0343 | 0.0240 | 1.90 |
| La a | 0.2271 | 0.3198 | 0.8314 | 0.0125 | 0.0138 | 0.0165 | 0.0142 | 1.12 |
| La a | 0.4906 | 0.9965 | 0.8438 | 0.0135 | 0.0139 | 0.0178 | 0.0150 | 1.19 |
| La a | 0.8944 | 0.6538 | 0.4980 | 0.0125 | 0.0138 | 0.0165 | 0.0143 | 1.13 |
| La a | 0.1580 | 0.3304 | 0.5102 | 0.0135 | 0.0138 | 0.0174 | 0.0149 | 1.18 |
| Ce a | 0.5602 | 0.9857 | 0.1643 | 0.0128 | 0.0137 | 0.0163 | 0.0143 | 1.13 |
| Ce a | 0.8247 | 0.6619 | 0.1767 | 0.0134 | 0.0141 | 0.0190 | 0.0155 | 1.23 |
| Pb a | 0.3914 | 0.6801 | 0.4929 | 0.0191 | 0.0209 | 0.0399 | 0.0266 | 2.10 |
| Pb a | 0.3220 | 0.6188 | 0.2002 | 0.0182 | 0.0205 | 0.0270 | 0.0219 | 1.73 |
| Pb a | 0.7235 | 0.3465 | 0.8275 | 0.0191 | 0.0209 | 0.0407 | 0.0269 | 2.12 |
| Pb a | 0.6548 | 0.2849 | 0.5331 | 0.0181 | 0.0206 | 0.0266 | 0.0218 | 1.72 |
| Pb a | 0.0552 | 0.0140 | 0.1608 | 0.0193 | 0.0208 | 0.0402 | 0.0267 | 2.11 |
| Pb a | 0.9871 | 0.9520 | 0.8679 | 0.0183 | 0.0205 | 0.0266 | 0.0218 | 1.72 |

| T (K) | Mean U of Zn | Mean U of Br | Mean U of La | Mean U of Ce | Mean U of Pb |
| --- | --- | --- | --- | --- | --- |
| 0 | 0.0029 | 0.0027 | 0.0016 | 0.0016 | 0.0019 |
| 100 | 0.0083 | 0.0079 | 0.0051 | 0.0052 | 0.0083 |
| 200 | 0.0158 | 0.0151 | 0.0098 | 0.0100 | 0.0163 |
| 300 | 0.0234 | 0.0224 | 0.0146 | 0.0149 | 0.0243 |
| 400 | 0.0311 | 0.0298 | 0.0194 | 0.0198 | 0.0324 |
| 600 | 0.0465 | 0.0446 | 0.0291 | 0.0297 | 0.0485 |
| 900 | 0.0696 | 0.0668 | 0.0436 | 0.0445 | 0.0727 |

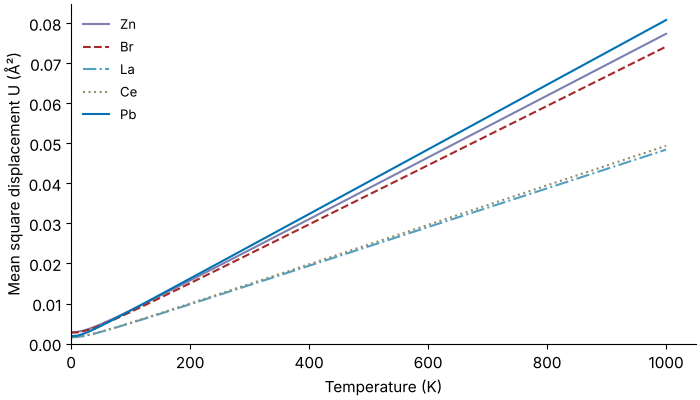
The harmonic mean square displacement along one direction in F1, averaged over directions and over each element's atoms. What remains at 0 K is zero-point motion.

### The strongest X-ray line, worked through

For 2 −1 0, d = 4.8381 Å, so 2θ = 18.32° and sin θ/λ = 0.1033 per Å. Each element's sum is over its atoms in the calculated cell of 60, and holds their phases and thermal factors.

| Element | f (electrons) | Sum, real part | Imaginary part |
| --- | --- | --- | --- |
| Zn | 27.82 | 3.744 | −3.812 |
| Br | 32.31 | −1.670 | −0.815 |
| La | 51.73 | 3.274 | 1.293 |
| Ce | 52.80 | 1.639 | 0.661 |
| Pb | 77.41 | 5.266 | 2.155 |

Adding f times each sum gives |F| = 726.7 electrons. The line's strength is |F|² times the number of equivalent reflections, 2, times the Lorentz and polarisation factor (1 + cos²2θ)/(sin²θ·cos θ) = 76.0. Neutrons have the same form without the factor 1 + cos²2θ.

### Lines

From 2θ = 3.1° to 70°, 401 distinct reflections reach 1% of the strongest for X-rays or for neutrons. These are the 150 strongest. Reflections that overlap are listed apart.

| h k l | d (Å) | 2θ (°) | Equivalents | X-ray F (electrons) | X-ray strength (strongest = 100) | Neutron F (fm) | Neutron strength (strongest = 100) |
| --- | --- | --- | --- | --- | --- | --- | --- |
| 0 1 1 | 11.2639 | 7.84 | 2 | 197.0 | 41.1 | 9.7 | 2.9 |
| 1 1 0 | 7.3065 | 12.10 | 2 | 139.7 | 8.6 | 18.6 | 4.5 |
| 0 1 −2 | 5.1956 | 17.05 | 2 | 192.0 | 8.1 | 27.6 | 5.1 |
| 1 −2 0 | 5.1543 | 17.19 | 2 | 242.6 | 12.7 | 32.4 | 6.9 |
| 1 1 3 | 5.0631 | 17.50 | 2 | 196.7 | 8.1 | 22.7 | 3.3 |
| 2 −1 0 | 4.8381 | 18.32 | 2 | 726.7 | 100.0 | 94.6 | 52.0 |
| 0 0 3 | 4.7565 | 18.64 | 2 | 638.9 | 74.6 | 75.3 | 31.9 |
| 0 2 −1 | 4.6802 | 18.95 | 2 | 433.1 | 33.2 | 46.8 | 11.9 |
| 2 1 2 | 4.6626 | 19.02 | 2 | 489.9 | 42.1 | 59.3 | 19.0 |
| 2 1 −1 | 3.9320 | 22.60 | 2 | 344.9 | 14.6 | 23.3 | 2.1 |
| −2 2 1 | 3.9305 | 22.60 | 2 | 301.6 | 11.1 | 34.6 | 4.6 |
| 0 1 4 | 3.8599 | 23.02 | 2 | 298.8 | 10.5 | 21.9 | 1.8 |
| 0 3 0 | 3.7790 | 23.52 | 2 | 253.6 | 7.3 | 11.7 | 0.5 |
| 0 3 3 | 3.7546 | 23.68 | 2 | 577.7 | 37.1 | 63.5 | 14.2 |
| 2 2 3 | 3.7455 | 23.74 | 2 | 352.9 | 13.8 | 44.6 | 7.0 |
| 2 2 0 | 3.6532 | 24.34 | 2 | 522.1 | 28.6 | 65.2 | 14.2 |
| 2 −1 3 | 3.4844 | 25.54 | 2 | 294.4 | 8.2 | 5.7 | 0.1 |
| 3 0 0 | 3.4246 | 26.00 | 2 | 164.6 | 2.5 | 51.0 | 7.7 |
| 1 1 −3 | 3.3931 | 26.24 | 2 | 595.7 | 31.8 | 125.8 | 45.9 |
| 3 1 1 | 3.3693 | 26.43 | 2 | 489.3 | 21.1 | 103.7 | 30.8 |
| 2 −2 2 | 3.3457 | 26.62 | 2 | 402.9 | 14.1 | 60.3 | 10.2 |
| 2 0 4 | 3.3121 | 26.90 | 2 | 363.7 | 11.3 | 53.7 | 8.0 |
| −2 1 3 | 3.3063 | 26.95 | 2 | 194.4 | 3.2 | 85.8 | 20.3 |
| 3 −1 2 | 3.1799 | 28.04 | 2 | 700.5 | 38.2 | 153.5 | 60.3 |
| 1 −1 4 | 3.1476 | 28.33 | 2 | 572.0 | 24.9 | 150.9 | 57.1 |
| 2 3 1 | 3.1476 | 28.33 | 2 | 711.1 | 38.5 | 152.7 | 58.4 |
| 3 0 3 | 3.1468 | 28.34 | 2 | 639.1 | 31.1 | 125.7 | 39.6 |
| −2 3 2 | 3.1235 | 28.55 | 2 | 434.3 | 14.1 | 85.3 | 18.0 |
| 0 2 5 | 3.0744 | 29.02 | 2 | 463.1 | 15.5 | 89.2 | 19.1 |
| 1 3 −1 | 3.0652 | 29.11 | 2 | 662.2 | 31.5 | 127.7 | 38.8 |
| 3 2 2 | 3.0618 | 29.14 | 2 | 394.3 | 11.2 | 112.0 | 29.8 |
| 0 4 1 | 3.0129 | 29.63 | 2 | 571.4 | 22.6 | 123.0 | 34.8 |
| 2 −3 1 | 2.9872 | 29.89 | 2 | 380.7 | 9.8 | 58.6 | 7.8 |
| 2 3 4 | 2.9837 | 29.92 | 2 | 523.9 | 18.6 | 113.8 | 29.2 |
| 3 −2 1 | 2.9806 | 29.95 | 2 | 742.8 | 37.3 | 154.2 | 53.6 |
| −1 4 2 | 2.9419 | 30.36 | 2 | 659.9 | 28.6 | 179.8 | 71.1 |
| 2 1 5 | 2.9397 | 30.38 | 2 | 515.9 | 17.5 | 83.7 | 15.4 |
| 1 0 5 | 2.9307 | 30.48 | 2 | 713.7 | 33.2 | 158.8 | 55.1 |
| 1 −3 2 | 2.9205 | 30.59 | 2 | 538.2 | 18.7 | 106.5 | 24.6 |
| 1 3 5 | 2.9020 | 30.79 | 2 | 994.3 | 63.1 | 216.1 | 100.0 |
| 0 4 4 | 2.8160 | 31.75 | 2 | 546.7 | 17.8 | 105.0 | 22.3 |
| −3 2 2 | 2.8070 | 31.86 | 2 | 463.3 | 12.7 | 103.3 | 21.4 |
| −2 2 4 | 2.7894 | 32.06 | 2 | 1017.8 | 60.5 | 184.3 | 67.4 |
| −1 1 5 | 2.7700 | 32.29 | 2 | 550.8 | 17.5 | 122.5 | 29.4 |
| 2 4 2 | 2.6471 | 33.84 | 2 | 959.7 | 47.9 | 173.9 | 54.3 |
| 3 1 −2 | 2.6195 | 34.20 | 2 | 408.2 | 8.5 | 78.8 | 10.9 |
| 4 0 2 | 2.6179 | 34.22 | 2 | 774.6 | 30.4 | 125.5 | 27.7 |
| 0 2 −4 | 2.5978 | 34.50 | 2 | 696.6 | 24.2 | 114.3 | 22.6 |
| 1 −4 1 | 2.5903 | 34.60 | 2 | 767.2 | 29.2 | 152.3 | 40.0 |
| 2 −4 0 | 2.5772 | 34.78 | 2 | 736.1 | 26.5 | 120.2 | 24.7 |
| 3 2 5 | 2.5610 | 35.01 | 2 | 319.0 | 4.9 | 92.4 | 14.4 |
| −2 4 3 | 2.5316 | 35.43 | 2 | 1046.0 | 51.5 | 196.5 | 63.7 |
| 2 2 6 | 2.5315 | 35.43 | 2 | 807.3 | 30.7 | 132.7 | 29.0 |
| 4 1 3 | 2.5232 | 35.55 | 2 | 460.2 | 9.9 | 63.2 | 6.6 |
| 0 3 −3 | 2.5197 | 35.60 | 2 | 555.6 | 14.4 | 89.4 | 13.1 |
| 0 3 6 | 2.4981 | 35.92 | 2 | 898.4 | 36.8 | 157.1 | 39.7 |
| 4 1 0 | 2.4598 | 36.50 | 2 | 1110.3 | 54.3 | 236.0 | 87.0 |
| 2 2 −3 | 2.4472 | 36.69 | 2 | 873.0 | 33.2 | 179.5 | 49.9 |
| 4 0 −1 | 2.4314 | 36.94 | 2 | 704.6 | 21.3 | 110.5 | 18.6 |
| 4 −2 0 | 2.4190 | 37.14 | 2 | 526.9 | 11.8 | 80.7 | 9.9 |
| 2 1 −4 | 2.4129 | 37.23 | 2 | 715.2 | 21.6 | 114.5 | 19.8 |
| 0 0 6 | 2.3783 | 37.80 | 2 | 660.0 | 17.8 | 111.2 | 18.1 |
| 4 2 1 | 2.3758 | 37.84 | 2 | 530.6 | 11.5 | 102.0 | 15.2 |
| 2 3 −2 | 2.3706 | 37.92 | 2 | 413.6 | 6.9 | 76.4 | 8.5 |
| −2 3 5 | 2.3484 | 38.30 | 2 | 374.5 | 5.6 | 89.4 | 11.4 |
| −4 1 2 | 2.3014 | 39.11 | 2 | 399.0 | 6.0 | 73.2 | 7.4 |
| 1 5 1 | 2.2998 | 39.14 | 2 | 517.7 | 10.1 | 96.5 | 12.8 |
| 2 5 3 | 2.2347 | 40.33 | 2 | 823.3 | 24.0 | 164.5 | 35.3 |
| 2 −2 5 | 2.2231 | 40.55 | 2 | 348.8 | 4.2 | 74.9 | 7.3 |
| 2 4 −1 | 2.2103 | 40.79 | 2 | 461.1 | 7.3 | 60.0 | 4.6 |
| 4 3 2 | 2.2097 | 40.80 | 2 | 541.9 | 10.1 | 76.7 | 7.5 |
| 4 −2 3 | 2.2034 | 40.93 | 2 | 574.3 | 11.3 | 89.8 | 10.2 |
| −4 3 1 | 2.1978 | 41.03 | 2 | 499.4 | 8.5 | 73.2 | 6.8 |
| 2 −1 6 | 2.1801 | 41.38 | 2 | 700.9 | 16.4 | 121.5 | 18.4 |
| 4 3 5 | 2.1003 | 43.03 | 2 | 609.2 | 11.3 | 94.6 | 10.4 |
| 4 −3 2 | 2.0986 | 43.07 | 2 | 669.0 | 13.7 | 130.3 | 19.7 |
| 2 −4 3 | 2.0695 | 43.71 | 2 | 850.9 | 21.4 | 173.7 | 34.1 |
| 2 0 7 | 2.0662 | 43.78 | 2 | 626.1 | 11.5 | 120.7 | 16.4 |
| 4 1 6 | 2.0529 | 44.08 | 2 | 976.6 | 27.6 | 196.9 | 43.2 |
| −2 4 6 | 2.0004 | 45.30 | 2 | 543.8 | 8.1 | 92.3 | 9.1 |
| −1 6 4 | 1.9745 | 45.92 | 2 | 467.8 | 5.8 | 106.1 | 11.7 |
| −1 6 1 | 1.9615 | 46.25 | 2 | 470.4 | 5.7 | 95.5 | 9.4 |
| 4 −4 1 | 1.9465 | 46.62 | 2 | 349.8 | 3.1 | 104.0 | 10.9 |
| 1 −4 4 | 1.9212 | 47.27 | 2 | 579.5 | 8.3 | 122.2 | 14.8 |
| 1 0 −7 | 1.9165 | 47.40 | 2 | 500.4 | 6.2 | 107.2 | 11.3 |
| 2 −5 2 | 1.9149 | 47.44 | 2 | 526.1 | 6.8 | 150.5 | 22.2 |
| 2 6 4 | 1.9120 | 47.52 | 2 | 553.1 | 7.5 | 136.5 | 18.2 |
| 5 1 −1 | 1.8981 | 47.89 | 2 | 708.3 | 12.0 | 173.9 | 29.2 |
| 4 2 7 | 1.8924 | 48.04 | 2 | 504.4 | 6.1 | 142.8 | 19.6 |
| 3 2 −4 | 1.8889 | 48.13 | 2 | 736.9 | 12.9 | 209.1 | 41.9 |
| −2 2 7 | 1.8874 | 48.17 | 2 | 862.3 | 17.6 | 170.2 | 27.7 |
| 0 6 6 | 1.8773 | 48.45 | 2 | 728.6 | 12.4 | 137.7 | 18.0 |
| 3 2 8 | 1.8677 | 48.71 | 2 | 364.8 | 3.1 | 90.7 | 7.7 |
| 3 1 −5 | 1.8513 | 49.18 | 2 | 480.3 | 5.2 | 102.9 | 9.8 |
| 3 4 −2 | 1.8119 | 50.32 | 2 | 502.5 | 5.4 | 103.1 | 9.4 |
| −5 3 2 | 1.8044 | 50.54 | 2 | 765.5 | 12.4 | 216.0 | 41.2 |
| −3 5 5 | 1.8030 | 50.58 | 2 | 495.0 | 5.2 | 119.1 | 12.5 |
| −1 4 8 | 1.7852 | 51.12 | 2 | 321.5 | 2.1 | 94.6 | 7.8 |
| −1 1 8 | 1.7763 | 51.40 | 2 | 593.4 | 7.2 | 183.4 | 28.9 |
| −3 6 3 | 1.7545 | 52.09 | 2 | 682.0 | 9.2 | 165.6 | 23.0 |
| 0 7 4 | 1.7537 | 52.11 | 2 | 344.9 | 2.4 | 100.6 | 8.5 |
| 6 0 3 | 1.7452 | 52.38 | 2 | 505.7 | 5.0 | 173.7 | 25.1 |
| 4 −2 6 | 1.7422 | 52.48 | 2 | 267.8 | 1.4 | 124.0 | 12.8 |
| 0 3 −6 | 1.7319 | 52.82 | 2 | 425.5 | 3.5 | 149.8 | 18.4 |
| −2 5 7 | 1.7297 | 52.89 | 2 | 242.5 | 1.1 | 115.9 | 11.0 |
| 1 7 3 | 1.7284 | 52.93 | 2 | 476.2 | 4.3 | 141.2 | 16.3 |
| 1 6 −1 | 1.7268 | 52.99 | 2 | 546.1 | 5.7 | 165.2 | 22.3 |
| 1 4 9 | 1.7251 | 53.04 | 2 | 284.0 | 1.5 | 101.5 | 8.4 |
| 4 3 8 | 1.7227 | 53.12 | 2 | 659.1 | 8.2 | 131.7 | 14.1 |
| 5 4 5 | 1.7191 | 53.24 | 2 | 807.4 | 12.3 | 206.4 | 34.5 |
| 3 6 6 | 1.7184 | 53.26 | 2 | 593.8 | 6.6 | 165.0 | 22.1 |
| −1 7 2 | 1.7175 | 53.30 | 2 | 489.3 | 4.5 | 101.2 | 8.3 |
| 4 5 1 | 1.7054 | 53.70 | 2 | 394.4 | 2.9 | 146.1 | 17.1 |
| 3 −2 7 | 1.6926 | 54.14 | 2 | 676.6 | 8.3 | 158.3 | 19.8 |
| −6 1 1 | 1.6688 | 54.98 | 2 | 637.6 | 7.1 | 120.0 | 11.1 |
| −4 2 6 | 1.6531 | 55.55 | 2 | 860.3 | 12.7 | 223.2 | 37.7 |
| 0 5 −4 | 1.6456 | 55.82 | 2 | 601.6 | 6.1 | 124.6 | 11.7 |
| 6 2 5 | 1.6447 | 55.85 | 2 | 577.4 | 5.6 | 100.7 | 7.6 |
| 6 −3 0 | 1.6127 | 57.06 | 2 | 464.4 | 3.5 | 100.6 | 7.4 |
| −4 6 1 | 1.6118 | 57.10 | 2 | 483.9 | 3.8 | 106.8 | 8.3 |
| 0 7 7 | 1.6091 | 57.20 | 2 | 692.0 | 7.7 | 182.4 | 24.1 |
| 6 −1 5 | 1.5974 | 57.66 | 2 | 650.6 | 6.7 | 133.1 | 12.7 |
| 0 0 9 | 1.5855 | 58.13 | 2 | 472.2 | 3.4 | 102.5 | 7.4 |
| 2 −7 0 | 1.5842 | 58.19 | 2 | 563.6 | 4.9 | 127.8 | 11.5 |
| 2 3 10 | 1.5805 | 58.34 | 2 | 641.5 | 6.3 | 146.3 | 15.0 |
| −1 5 9 | 1.5686 | 58.82 | 2 | 511.5 | 3.9 | 126.8 | 11.1 |
| 6 −3 3 | 1.5522 | 59.50 | 2 | 751.5 | 8.3 | 180.7 | 22.2 |
| 0 4 10 | 1.5372 | 60.15 | 2 | 678.4 | 6.6 | 146.8 | 14.4 |
| 2 6 −2 | 1.5326 | 60.35 | 2 | 558.7 | 4.4 | 133.1 | 11.8 |
| 2 −1 9 | 1.5306 | 60.43 | 2 | 765.7 | 8.3 | 181.6 | 21.9 |
| 2 −5 5 | 1.5267 | 60.60 | 2 | 376.4 | 2.0 | 111.6 | 8.2 |
| 4 6 8 | 1.4918 | 62.17 | 2 | 705.8 | 6.6 | 152.6 | 14.8 |
| 6 4 1 | 1.4622 | 63.58 | 2 | 713.3 | 6.4 | 161.9 | 16.2 |
| 4 5 −2 | 1.4607 | 63.65 | 2 | 587.4 | 4.4 | 131.6 | 10.7 |
| 1 8 1 | 1.4396 | 64.70 | 2 | 596.1 | 4.3 | 136.4 | 11.2 |
| −2 8 1 | 1.4360 | 64.88 | 2 | 537.5 | 3.5 | 159.1 | 15.2 |
| 4 5 10 | 1.4147 | 65.98 | 2 | 499.0 | 2.9 | 150.7 | 13.3 |
| 7 3 2 | 1.3979 | 66.88 | 2 | 402.1 | 1.8 | 131.6 | 9.9 |
| 6 5 2 | 1.3955 | 67.01 | 2 | 530.1 | 3.2 | 120.1 | 8.3 |
| 3 5 −4 | 1.3939 | 67.09 | 2 | 384.5 | 1.7 | 120.6 | 8.3 |
| −4 6 7 | 1.3822 | 67.74 | 2 | 696.2 | 5.4 | 163.1 | 15.0 |
| −6 2 5 | 1.3813 | 67.79 | 2 | 651.5 | 4.7 | 150.3 | 12.7 |
| −5 6 5 | 1.3733 | 68.24 | 2 | 435.4 | 2.1 | 119.2 | 7.9 |
| −2 5 10 | 1.3716 | 68.33 | 2 | 683.1 | 5.1 | 154.5 | 13.3 |
| 1 −6 5 | 1.3711 | 68.36 | 2 | 518.7 | 2.9 | 119.9 | 8.0 |
| 0 7 10 | 1.3663 | 68.63 | 2 | 515.6 | 2.9 | 127.3 | 9.0 |
| 1 6 11 | 1.3603 | 68.98 | 2 | 443.7 | 2.1 | 121.1 | 8.1 |
| 6 −1 8 | 1.3597 | 69.02 | 2 | 543.4 | 3.1 | 128.2 | 9.0 |
| 7 −4 1 | 1.3492 | 69.63 | 2 | 463.7 | 2.2 | 129.2 | 9.1 |
| 3 6 −3 | 1.3469 | 69.77 | 2 | 493.6 | 2.5 | 116.4 | 7.3 |

## Limits

As a test, six supercells were drawn from the harmonic phonons' own distribution of displacements, with zero-point motion. This is the rms force that the harmonic constants miss in them, as a share of the whole, at the first of 100, 300 and 600 K where it passes 40%. The test's supercell is smaller than the phonons', and has harmonic constants of its own. A large share need not shift an element's mean frequency much.

| T (K) | All atoms of F1 | Zn | Br | La | Ce | Pb |
| --- | --- | --- | --- | --- | --- | --- |
| 300 | 34% | 40% | 33% | 29% | 37% | 39% |
| 600 | 44% | 44% | 44% | 42% | 40% | 50% |

Texture, absorption, anomalous scattering and diffuse scattering are left out. Each ordering is periodic, so lines that come only from its order would be weaker, broader or absent in a disordered sample. The neutron pattern is the nuclei's alone, with no magnetic lines. In F1 44% of the rms force at 600 K isn't harmonic, so its values at that temperature and above are rough. For Zn in F1 40% of the rms force isn't harmonic at 300 K, so that element's motion is rough from there. No separate long-range electric term is added to the phonons, so the splitting of longitudinal from transverse optical modes is missing at Γ and rough near it.
